# Vibrations at the zone centre, in DFT: TaVAu2O6, polymorph F2

The nominal charges in TaVAu2O6 are Ta +5, V +5, Au +1 and O -2.

The state of this polymorph that was run is F2-1.

## The relaxed cell

Frequencies are curvatures of the energy at its minimum, and a low one moves a lot with a small error in the structure. So the cell and the atoms were relaxed again with the settings that give the forces: r²SCAN+rVV10 in our DFT code, with projector-augmented waves up to 500 eV and a mesh of 6×5×4 k-points through Γ. All the runs here are without spin polarisation or spin–orbit coupling. Our DFT code's steps follow, between which the energy can also shift slightly as the basis follows the cell. The aim was forces under 0.004 eV/Å and stresses under 0.01 GPa.

| Step | Energy above the lowest (meV/atom) | Largest force component (eV/Å) | Pressure (GPa) |
| --- | --- | --- | --- |
| 1 | 0.120 | 0.1383 | -0.504 |
| 2 | 0.030 | 0.0943 | -0.128 |
| 3 | 0.002 | 0.0255 | -0.002 |
| 4 | 0.000 | 0.0070 | -0.006 |
| 5 | 0.000 | 0.0017 | -0.004 |

The volume went from 13.322 to 13.295 Å³ per atom. The total energy at rest is -4259.2225 eV per atom, which compares only with runs of the same build and settings. The space group is C2/m and the point group 2/m. The gap on this mesh is 0.82 eV. The primitive cell that it returned, averaged over that symmetry, has these vectors, as rows in Å. They fix the Cartesian axes x, y and z of every tensor below:

```
 1.1449   0.0000  -5.1804
 0.0000  -5.7859   0.0000
-8.8718   2.8930   0.0016
```

The conventional cell, to whose axes a, b and c the modes' labels refer, is:

```
17.7436   0.0000  -0.0032
 0.0000   5.7859   0.0000
-1.1449   0.0000   5.1804
```

| Atom | Fractional coordinates in the primitive cell |
| --- | --- |
| O1 | 0.42191 0.62462 0.75500 |
| O2 | 0.98428 0.38772 0.77545 |
| O3 | 0.00000 0.50000 0.50000 |
| O4 | 0.00000 0.00000 0.50000 |
| O5 | 0.46183 0.24885 0.49769 |
| O6 | 0.53817 0.75115 0.50231 |
| O7 | 0.57809 0.37538 0.24500 |
| O8 | 0.57809 0.86963 0.24500 |
| O9 | 0.42191 0.13037 0.75500 |
| O10 | 0.88161 0.88481 0.76962 |
| O11 | 0.01572 0.61228 0.22455 |
| O12 | 0.11839 0.11519 0.23038 |
| V1 | 0.43518 0.15318 0.30636 |
| V2 | 0.56482 0.84682 0.69364 |
| Ta1 | 0.83572 0.68806 0.37611 |
| Ta2 | 0.16428 0.31194 0.62389 |
| Au1 | 0.00000 0.50000 0.00000 |
| Au2 | 0.00000 0.00000 0.00000 |
| Au3 | 0.50000 0.74724 0.00000 |
| Au4 | 0.50000 0.25276 0.00000 |

## Displaced cells and force constants

Each atom that symmetry doesn't relate to an earlier one was moved by 0.015 Å, in as many directions as its site's symmetry needs, and in both senses unless symmetry turns one into the other. That takes 36 cells, where there would be 120 without symmetry. Our DFT code returned these energies in eV (at zero smearing) and forces along x, y and z in eV/Å, with the shifts in Å:

```
at rest; energy -85184.449965
O1 0.00023 -0.00017 -0.00007
O2 0.00005 0.00000 0.00121
O3 0.00000 0.00000 0.00000
O4 0.00000 0.00000 0.00000
O5 0.00165 0.00000 -0.00039
O6 -0.00165 0.00000 0.00039
O7 -0.00023 0.00017 0.00007
O8 -0.00023 -0.00017 0.00007
O9 0.00023 0.00017 -0.00007
O10 0.00034 0.00000 0.00115
O11 -0.00005 0.00000 -0.00121
O12 -0.00034 0.00000 -0.00115
V1 -0.00082 0.00000 0.00127
V2 0.00082 0.00000 -0.00127
Ta1 0.00065 0.00000 -0.00070
Ta2 -0.00065 0.00000 0.00070
Au1 0.00000 0.00000 0.00000
Au2 0.00000 0.00000 0.00000
Au3 0.00000 -0.00002 0.00000
Au4 0.00000 0.00002 0.00000

O1 moved by 0.00324 0.00000 -0.01465; energy -85184.448805
O1 -0.04120 0.13326 0.14946
O2 0.00993 -0.01601 -0.01962
O3 -0.01657 0.00817 -0.01643
O4 -0.01507 -0.02554 -0.01284
O5 0.00289 0.00196 0.00289
O6 0.02313 0.00264 -0.00106
O7 0.00130 -0.00195 -0.00337
O8 -0.00371 -0.00009 0.00310
O9 -0.01063 -0.02038 0.02197
O10 0.00005 -0.01236 -0.02251
O11 -0.00171 0.00004 -0.00031
O12 -0.00022 -0.00001 -0.00109
V1 -0.00178 0.00110 0.00274
V2 0.04530 -0.08252 -0.08130
Ta1 0.00140 -0.00284 0.01704
Ta2 0.00913 0.01646 -0.02171
Au1 -0.00196 -0.00050 -0.00162
Au2 0.00106 -0.00005 -0.00137
Au3 -0.00230 -0.00171 -0.01316
Au4 0.00095 0.00034 -0.00082

O1 moved by -0.00324 0.00000 0.01465; energy -85184.448801
O1 0.03883 -0.13107 -0.15027
O2 -0.01014 0.01665 0.02267
O3 0.01688 -0.00830 0.01661
O4 0.01516 0.02570 0.01299
O5 0.00037 -0.00198 -0.00368
O6 -0.02608 -0.00259 0.00182
O7 -0.00163 0.00231 0.00354
O8 0.00297 -0.00034 -0.00299
O9 0.01079 0.02063 -0.02203
O10 0.00072 0.01168 0.02452
O11 0.00167 -0.00003 -0.00213
O12 -0.00046 0.00001 -0.00120
V1 0.00011 -0.00104 -0.00026
V2 -0.04229 0.07882 0.07777
Ta1 -0.00033 0.00287 -0.01840
Ta2 -0.00975 -0.01531 0.02380
Au1 0.00205 0.00047 0.00159
Au2 -0.00096 0.00010 0.00140
Au3 0.00296 0.00168 0.01341
Au4 -0.00091 -0.00027 0.00087

O1 moved by 0.00000 -0.01500 0.00000; energy -85184.447990
O1 -0.05125 0.26507 0.12729
O2 0.01088 -0.01127 -0.01237
O3 -0.00805 0.01290 -0.00874
O4 -0.01883 -0.03693 -0.01493
O5 -0.01897 -0.00563 0.00199
O6 0.03618 0.00719 -0.00178
O7 0.00102 0.00034 -0.00184
O8 -0.00418 0.00333 -0.00090
O9 -0.00873 -0.06418 0.01900
O10 -0.01313 0.00244 -0.03535
O11 0.00170 -0.00019 -0.00087
O12 0.00002 -0.00015 -0.00260
V1 0.00645 -0.00012 0.00334
V2 0.07678 -0.18242 -0.07847
Ta1 -0.00676 0.00157 0.02011
Ta2 0.01236 0.02358 -0.00728
Au1 -0.00393 -0.00087 0.00027
Au2 0.00247 -0.00029 -0.00098
Au3 -0.01448 -0.01269 -0.00540
Au4 0.00045 -0.00168 -0.00046

O1 moved by 0.00000 0.01500 0.00000; energy -85184.448030
O1 0.04357 -0.25639 -0.12264
O2 -0.01119 0.01132 0.01526
O3 0.00805 -0.01311 0.00870
O4 0.01898 0.03732 0.01501
O5 0.02248 0.00559 -0.00282
O6 -0.03835 -0.00690 0.00266
O7 -0.00127 0.00006 0.00202
O8 0.00338 -0.00385 0.00103
O9 0.00885 0.06459 -0.01912
O10 0.01322 -0.00222 0.03655
O11 -0.00157 0.00019 -0.00159
O12 -0.00062 0.00014 0.00038
V1 -0.00821 0.00019 -0.00091
V2 -0.06848 0.17048 0.06928
Ta1 0.00746 -0.00167 -0.02134
Ta2 -0.01223 -0.02168 0.01076
Au1 0.00398 0.00086 -0.00025
Au2 -0.00233 0.00035 0.00097
Au3 0.01462 0.01305 0.00551
Au4 -0.00033 0.00167 0.00053

O1 moved by -0.01426 0.00465 0.00000; energy -85184.448284
O1 0.19626 -0.12278 -0.03588
O2 0.01062 0.00810 0.00672
O3 -0.00933 -0.00052 -0.01300
O4 -0.00365 0.00168 -0.00019
O5 -0.01940 -0.00923 -0.00048
O6 -0.02204 0.00806 0.00815
O7 -0.01228 0.00122 -0.00051
O8 0.01743 0.00220 0.00074
O9 0.02236 0.02829 -0.01192
O10 0.01765 -0.00409 0.03178
O11 -0.00986 0.00013 0.00035
O12 -0.00514 -0.00016 -0.00594
V1 0.01319 -0.00393 0.00468
V2 -0.09307 0.10582 0.04047
Ta1 0.02178 -0.00380 -0.00289
Ta2 -0.02762 -0.01153 -0.00652
Au1 -0.00146 0.00314 0.00037
Au2 -0.00403 -0.00385 -0.00133
Au3 -0.08699 0.00182 -0.01302
Au4 -0.00442 -0.00058 -0.00158

O1 moved by 0.01426 -0.00465 0.00000; energy -85184.448314
O1 -0.18912 0.12896 0.04091
O2 -0.01036 -0.00811 -0.00416
O3 0.00921 0.00067 0.01300
O4 0.00331 -0.00221 -0.00013
O5 0.02257 0.00931 -0.00032
O6 0.01966 -0.00844 -0.00769
O7 0.01182 -0.00088 0.00061
O8 -0.01844 -0.00276 -0.00076
O9 -0.02212 -0.02834 0.01214
O10 -0.01732 0.00433 -0.03029
O11 0.00978 -0.00009 -0.00279
O12 0.00440 0.00013 0.00360
V1 -0.01477 0.00410 -0.00223
V2 0.09656 -0.11228 -0.04617
Ta1 -0.02058 0.00365 0.00198
Ta2 0.02624 0.01238 0.00812
Au1 0.00140 -0.00312 -0.00036
Au2 0.00418 0.00390 0.00140
Au3 0.07905 -0.00188 0.01155
Au4 0.00452 0.00065 0.00162

O2 moved by -0.01426 0.00465 0.00000; energy -85184.445991
O1 0.01251 0.01384 0.01765
O2 0.54961 -0.02264 -0.15865
O3 -0.03577 0.04092 -0.01525
O4 -0.02930 -0.04081 -0.01783
O5 -0.06326 0.00020 0.03636
O6 0.00653 0.00009 -0.00122
O7 -0.00950 0.00179 -0.00363
O8 -0.00946 -0.00168 -0.00360
O9 0.01551 -0.00685 0.00801
O10 0.00769 0.00513 0.00950
O11 -0.02498 -0.00380 0.01156
O12 -0.00629 0.00012 -0.01180
V1 0.03297 -0.00002 0.01172
V2 -0.00763 -0.00446 -0.01029
Ta1 0.04298 -0.00163 0.01753
Ta2 -0.27903 0.01089 0.12745
Au1 -0.19771 0.00792 -0.01742
Au2 -0.00127 0.00058 0.00016
Au3 -0.00224 0.00010 -0.00012
Au4 -0.00135 0.00031 -0.00014

O2 moved by 0.01426 -0.00465 0.00000; energy -85184.445982
O1 -0.01231 -0.01416 -0.01774
O2 -0.55211 0.02184 0.17747
O3 0.03642 -0.04159 0.01542
O4 0.02934 0.04126 0.01814
O5 0.06765 -0.00031 -0.03795
O6 -0.01023 -0.00010 0.00210
O7 0.00917 -0.00145 0.00381
O8 0.00913 0.00132 0.00378
O9 -0.01531 0.00714 -0.00798
O10 -0.00693 -0.00507 -0.00742
O11 0.02366 0.00358 -0.01387
O12 0.00567 -0.00012 0.00971
V1 -0.03495 0.00003 -0.00941
V2 0.00961 0.00447 0.00812
Ta1 -0.04164 0.00179 -0.01938
Ta2 0.29802 -0.00922 -0.14121
Au1 0.18026 -0.00846 0.01631
Au2 0.00114 -0.00055 -0.00018
Au3 0.00217 -0.00013 0.00015
Au4 0.00125 -0.00027 0.00013

O2 moved by 0.00324 0.00000 -0.01465; energy -85184.447947
O1 -0.00169 -0.01619 -0.02392
O2 -0.30588 0.00000 0.20877
O3 0.01232 -0.02698 0.01864
O4 0.01232 0.02698 0.01864
O5 0.02969 0.00000 -0.02399
O6 -0.00527 0.00000 0.00124
O7 0.00361 0.00016 0.00220
O8 0.00362 -0.00016 0.00220
O9 -0.00169 0.01619 -0.02392
O10 -0.00200 0.00000 -0.00699
O11 0.01820 0.00000 0.00245
O12 0.00235 0.00000 0.00277
V1 -0.01466 0.00000 -0.00281
V2 0.00298 0.00000 0.01244
Ta1 -0.02458 0.00000 -0.00922
Ta2 0.25078 0.00000 -0.15600
Au1 0.02016 0.00000 -0.01688
Au2 -0.00164 0.00000 -0.00080
Au3 0.00069 -0.00222 -0.00241
Au4 0.00069 0.00222 -0.00241

O2 moved by -0.00324 0.00000 0.01465; energy -85184.448038
O1 0.00226 0.01556 0.02367
O2 0.28907 0.00000 -0.19865
O3 -0.01265 0.02702 -0.01841
O4 -0.01265 -0.02702 -0.01841
O5 -0.02609 0.00000 0.02290
O6 0.00195 0.00000 -0.00045
O7 -0.00407 0.00017 -0.00207
O8 -0.00407 -0.00017 -0.00207
O9 0.00226 -0.01555 0.02367
O10 0.00269 0.00000 0.00915
O11 -0.01895 0.00000 -0.00493
O12 -0.00303 0.00000 -0.00499
V1 0.01296 0.00000 0.00525
V2 -0.00132 0.00000 -0.01491
Ta1 0.02613 0.00000 0.00794
Ta2 -0.23555 0.00000 0.15048
Au1 -0.01916 0.00000 0.01632
Au2 0.00161 0.00000 0.00082
Au3 -0.00070 0.00216 0.00236
Au4 -0.00070 -0.00216 0.00236

O3 moved by 0.00324 0.00000 -0.01465; energy -85184.449065
O1 -0.01336 -0.00693 -0.01591
O2 -0.00963 -0.00658 0.01486
O3 0.05275 -0.11337 0.13461
O4 0.01740 0.02412 0.01966
O5 0.02016 0.01015 -0.02156
O6 0.01662 0.00974 -0.02048
O7 -0.01356 -0.00662 -0.01569
O8 -0.00295 0.01050 -0.01019
O9 -0.00240 0.01057 -0.01013
O10 0.00270 0.00087 0.00060
O11 -0.00973 -0.00647 0.01240
O12 0.00201 0.00090 -0.00165
V1 -0.01624 0.00194 0.00888
V2 -0.01434 0.00203 0.00637
Ta1 -0.02022 0.03375 -0.05146
Ta2 -0.02218 0.03461 -0.04983
Au1 0.00430 -0.00007 0.00079
Au2 0.00004 0.00045 -0.00082
Au3 0.00434 0.00019 -0.00024
Au4 0.00429 0.00022 -0.00022

O3 moved by 0.00000 -0.01500 0.00000; energy -85184.447685
O1 0.00398 0.01271 0.00926
O2 0.04295 -0.00049 -0.01659
O3 -0.15554 0.30411 -0.15061
O4 -0.04308 -0.12171 -0.03422
O5 -0.02495 -0.00548 0.01004
O6 -0.02830 -0.00526 0.01096
O7 0.00324 0.01329 0.00920
O8 0.00992 -0.03761 0.02874
O9 0.01021 -0.03665 0.02819
O10 -0.00280 -0.00136 0.00194
O11 0.04359 -0.00022 -0.01958
O12 -0.00356 -0.00144 -0.00030
V1 0.02634 0.00445 -0.00009
V2 0.02770 0.00412 -0.00255
Ta1 0.06422 -0.06668 0.06519
Ta2 0.05636 -0.05748 0.05962
Au1 -0.01657 -0.00311 0.00214
Au2 -0.00080 -0.00032 0.00099
Au3 -0.00649 -0.00047 -0.00116
Au4 -0.00642 -0.00043 -0.00116

O3 moved by -0.01426 0.00465 0.00000; energy -85184.447826
O1 -0.01261 -0.01197 -0.02190
O2 -0.04663 0.01068 0.01183
O3 0.22122 -0.24208 0.13632
O4 0.04685 0.07868 0.03496
O5 0.02585 -0.00031 -0.00400
O6 0.02268 -0.00008 -0.00324
O7 -0.01315 -0.01139 -0.02158
O8 -0.01259 0.02910 -0.02537
O9 -0.01234 0.02985 -0.02584
O10 -0.00483 -0.00237 0.00256
O11 -0.04561 0.01030 0.00924
O12 -0.00558 -0.00238 0.00029
V1 -0.02300 0.00298 0.00395
V2 -0.02183 0.00283 0.00139
Ta1 -0.07809 0.04623 -0.04773
Ta2 -0.08308 0.05436 -0.05169
Au1 0.01875 0.00433 -0.00225
Au2 0.00455 -0.00022 0.00086
Au3 0.00970 0.00071 0.00110
Au4 0.00974 0.00075 0.00111

O5 moved by -0.01426 0.00465 0.00000; energy -85184.446508
O1 -0.02369 -0.01831 -0.00478
O2 -0.06569 0.00027 0.01402
O3 0.01670 -0.02361 0.01839
O4 0.01551 0.02703 0.02457
O5 0.47067 -0.02233 0.00764
O6 0.00140 0.00627 -0.00030
O7 -0.01276 0.03307 0.02021
O8 -0.00618 -0.03734 0.02330
O9 -0.03115 0.02188 -0.00510
O10 -0.00257 0.00021 -0.00385
O11 0.00825 0.00010 -0.00289
O12 -0.01022 -0.00049 -0.05303
V1 -0.40065 0.01424 -0.01616
V2 0.00638 -0.00227 0.00767
Ta1 -0.05048 -0.00374 -0.02741
Ta2 0.04924 0.00439 -0.01321
Au1 0.01242 0.00035 0.00112
Au2 0.00554 -0.00022 0.00272
Au3 0.00800 -0.00094 0.00314
Au4 0.00929 0.00145 0.00394

O5 moved by 0.01426 -0.00465 0.00000; energy -85184.446403
O1 0.02396 0.01763 0.00455
O2 0.06522 -0.00024 -0.01138
O3 -0.01655 0.02370 -0.01846
O4 -0.01532 -0.02694 -0.02437
O5 -0.50019 0.02035 -0.01400
O6 -0.00441 -0.00616 0.00124
O7 0.01263 -0.03342 -0.02043
O8 0.00560 0.03789 -0.02367
O9 0.03086 -0.02102 0.00490
O10 0.00331 -0.00021 0.00622
O11 -0.00851 -0.00009 0.00044
O12 0.00949 0.00048 0.05242
V1 0.43487 -0.01270 0.02098
V2 -0.00535 0.00218 -0.01023
Ta1 0.05250 0.00361 0.02625
Ta2 -0.05247 -0.00454 0.01668
Au1 -0.01235 -0.00032 -0.00119
Au2 -0.00581 0.00025 -0.00285
Au3 -0.00813 0.00087 -0.00316
Au4 -0.00937 -0.00134 -0.00394

O5 moved by 0.00324 0.00000 -0.01465; energy -85184.448892
O1 0.00710 0.00658 0.00439
O2 0.05222 0.00000 -0.01634
O3 -0.00392 0.01559 -0.02567
O4 -0.00392 -0.01559 -0.02567
O5 -0.09391 0.00000 0.12554
O6 -0.00308 0.00000 -0.00006
O7 0.00933 -0.00983 -0.00450
O8 0.00933 0.00982 -0.00450
O9 0.00710 -0.00657 0.00439
O10 0.00097 0.00000 0.00148
O11 -0.00359 0.00000 -0.00039
O12 -0.02173 0.00000 0.01492
V1 0.03866 0.00000 -0.04414
V2 0.00390 0.00000 -0.00440
Ta1 0.01894 0.00000 0.01447
Ta2 -0.00250 0.00000 -0.03573
Au1 -0.00733 0.00000 -0.00160
Au2 -0.00116 0.00000 0.00035
Au3 -0.00322 0.00027 -0.00126
Au4 -0.00322 -0.00027 -0.00126

O5 moved by -0.00324 0.00000 0.01465; energy -85184.448838
O1 -0.00671 -0.00706 -0.00468
O2 -0.05382 0.00000 0.01946
O3 0.00413 -0.01642 0.02628
O4 0.00413 0.01642 0.02628
O5 0.10411 0.00001 -0.13126
O6 -0.00018 0.00000 0.00096
O7 -0.00974 0.01060 0.00503
O8 -0.00974 -0.01060 0.00503
O9 -0.00672 0.00707 -0.00468
O10 -0.00030 0.00000 0.00083
O11 0.00363 0.00000 -0.00208
O12 0.02113 0.00000 -0.01696
V1 -0.04210 0.00000 0.04576
V2 -0.00231 0.00000 0.00192
Ta1 -0.01834 0.00000 -0.01643
Ta2 -0.00227 0.00000 0.04070
Au1 0.00753 0.00000 0.00167
Au2 0.00110 0.00000 -0.00042
Au3 0.00324 -0.00031 0.00129
Au4 0.00324 0.00031 0.00129

O10 moved by -0.01426 0.00465 0.00000; energy -85184.448350
O1 0.01471 -0.01329 0.00669
O2 0.00735 0.00509 0.00057
O3 -0.00525 -0.00255 0.00085
O4 -0.00702 0.00339 0.00099
O5 -0.00129 0.00021 -0.00042
O6 -0.01127 -0.00045 -0.02231
O7 -0.00483 0.00051 -0.00083
O8 -0.00495 -0.00042 -0.00086
O9 0.01251 0.01197 -0.00149
O10 0.22300 -0.01676 0.10934
O11 -0.00601 0.00013 0.00008
O12 0.00676 -0.00235 -0.00469
V1 0.00219 -0.00035 0.00313
V2 -0.05730 0.01170 -0.04098
Ta1 0.01674 0.00085 -0.00048
Ta2 -0.00094 -0.00286 0.00129
Au1 -0.00443 0.00100 -0.00021
Au2 -0.16949 0.00388 -0.05206
Au3 -0.00502 0.00262 0.00080
Au4 -0.00546 -0.00233 0.00061

O10 moved by 0.01426 -0.00465 0.00000; energy -85184.448420
O1 -0.01435 0.01318 -0.00672
O2 -0.00726 -0.00511 0.00191
O3 0.00530 0.00263 -0.00085
O4 0.00719 -0.00352 -0.00102
O5 0.00459 -0.00020 -0.00036
O6 0.00843 0.00053 0.02379
O7 0.00439 -0.00019 0.00097
O8 0.00452 0.00010 0.00100
O9 -0.01200 -0.01161 0.00136
O10 -0.20947 0.01702 -0.10037
O11 0.00595 -0.00011 -0.00252
O12 -0.00803 0.00222 0.00179
V1 -0.00395 0.00032 -0.00038
V2 0.05794 -0.01172 0.03560
Ta1 -0.01552 -0.00086 -0.00088
Ta2 -0.00025 0.00282 0.00001
Au1 0.00437 -0.00094 0.00019
Au2 0.15764 -0.00431 0.04788
Au3 0.00503 -0.00259 -0.00079
Au4 0.00549 0.00234 -0.00062

O10 moved by 0.00324 0.00000 -0.01465; energy -85184.446895
O1 0.01737 -0.03203 -0.01961
O2 0.00702 0.00000 -0.00468
O3 0.00312 0.00150 -0.00034
O4 0.00312 -0.00150 -0.00034
O5 -0.00283 0.00000 -0.00121
O6 -0.05273 0.00000 0.00918
O7 -0.00448 -0.00134 -0.00084
O8 -0.00448 0.00133 -0.00084
O9 0.01737 0.03203 -0.01961
O10 0.05449 0.00000 0.42554
O11 -0.00960 0.00000 -0.00010
O12 -0.00559 0.00000 -0.00306
V1 0.00166 0.00000 0.00943
V2 -0.06917 0.00000 -0.39453
Ta1 0.01749 0.00000 -0.01318
Ta2 0.00053 0.00000 0.02082
Au1 0.00254 0.00000 0.00008
Au2 0.02311 0.00000 -0.00135
Au3 0.00054 -0.00057 -0.00269
Au4 0.00054 0.00057 -0.00269

O10 moved by -0.00324 0.00000 0.01465; energy -85184.446786
O1 -0.01739 0.03249 0.01959
O2 -0.00704 0.00000 0.00732
O3 -0.00314 -0.00148 0.00036
O4 -0.00314 0.00148 0.00036
O5 0.00618 0.00000 0.00041
O6 0.05108 0.00000 -0.00925
O7 0.00414 0.00172 0.00101
O8 0.00414 -0.00172 0.00101
O9 -0.01739 -0.03249 0.01959
O10 -0.06310 0.00000 -0.45405
O11 0.00977 0.00000 -0.00239
O12 0.00442 0.00000 0.00076
V1 -0.00344 0.00000 -0.00687
V2 0.07905 0.00000 0.42369
Ta1 -0.01669 0.00000 0.01212
Ta2 -0.00183 0.00000 -0.01979
Au1 -0.00260 0.00000 -0.00010
Au2 -0.02213 0.00000 0.00070
Au3 -0.00045 0.00058 0.00276
Au4 -0.00045 -0.00058 0.00276

V1 moved by -0.01426 0.00465 0.00000; energy -85184.444519
O1 0.01786 0.00688 0.00254
O2 0.03404 -0.00003 -0.00469
O3 -0.01559 0.02460 -0.01904
O4 -0.01280 -0.02721 -0.01721
O5 -0.43479 0.01242 -0.05505
O6 0.00426 -0.00231 0.00480
O7 -0.08933 0.11945 0.04614
O8 -0.05530 -0.01416 0.00468
O9 0.01529 -0.00679 0.00263
O10 0.00351 -0.00033 0.00443
O11 -0.00867 -0.00443 -0.00106
O12 -0.05894 0.01161 -0.08560
V1 0.72084 -0.15330 0.03736
V2 -0.02888 0.00039 -0.00640
Ta1 0.06976 0.03472 0.04030
Ta2 -0.10388 -0.00515 0.05875
Au1 -0.00825 0.00098 -0.00307
Au2 -0.01236 0.00048 -0.00742
Au3 -0.00899 -0.00371 0.00057
Au4 -0.02777 0.00590 -0.00265

V1 moved by 0.01426 -0.00465 0.00000; energy -85184.444666
O1 -0.01730 -0.00715 -0.00271
O2 -0.03388 0.00002 0.00718
O3 0.01526 -0.02414 0.01881
O4 0.01254 0.02684 0.01691
O5 0.40074 -0.01450 0.05085
O6 -0.00746 0.00215 -0.00384
O7 0.09072 -0.12798 -0.05066
O8 0.05391 0.01443 -0.00526
O9 -0.01456 0.00705 -0.00280
O10 -0.00264 0.00034 -0.00189
O11 0.00856 0.00450 -0.00142
O12 0.05628 -0.01182 0.08374
V1 -0.68278 0.16460 -0.02685
V2 0.03027 -0.00032 0.00370
Ta1 -0.06684 -0.03509 -0.04108
Ta2 0.10181 0.00496 -0.05648
Au1 0.00803 -0.00100 0.00319
Au2 0.01149 -0.00053 0.00697
Au3 0.00820 0.00367 -0.00085
Au4 0.02764 -0.00602 0.00250

V1 moved by 0.00324 0.00000 -0.01465; energy -85184.445022
O1 0.00072 0.00030 0.00178
O2 0.00299 0.00000 0.00098
O3 0.00567 -0.00714 0.01231
O4 0.00567 0.00714 0.01231
O5 0.07751 0.00000 -0.03690
O6 0.00618 0.00000 -0.00175
O7 0.03847 -0.08999 -0.08138
O8 0.03847 0.08998 -0.08138
O9 0.00072 -0.00030 0.00178
O10 0.00165 0.00000 0.00906
O11 -0.00755 0.00000 0.01023
O12 -0.02324 0.00000 -0.38315
V1 -0.13369 0.00000 0.63916
V2 0.00246 0.00000 -0.00795
Ta1 -0.01996 0.00000 -0.05632
Ta2 0.01533 0.00000 -0.02170
Au1 -0.00332 0.00000 -0.00236
Au2 -0.04240 0.00000 -0.02526
Au3 0.01716 0.00078 0.00526
Au4 0.01716 -0.00078 0.00526

V1 moved by -0.00324 0.00000 0.01465; energy -85184.444921
O1 -0.00036 -0.00069 -0.00187
O2 -0.00329 0.00000 0.00155
O3 -0.00535 0.00710 -0.01214
O4 -0.00535 -0.00710 -0.01214
O5 -0.07392 0.00000 0.03741
O6 -0.00954 0.00000 0.00247
O7 -0.03629 0.08548 0.08051
O8 -0.03629 -0.08549 0.08051
O9 -0.00036 0.00069 -0.00187
O10 -0.00055 0.00000 -0.00660
O11 0.00745 0.00000 -0.01287
O12 0.02967 0.00000 0.41402
V1 0.11836 0.00000 -0.66909
V2 -0.00059 0.00000 0.00541
Ta1 0.02096 0.00000 0.05564
Ta2 -0.01624 0.00000 0.02178
Au1 0.00353 0.00000 0.00232
Au2 0.04283 0.00000 0.02529
Au3 -0.01735 -0.00086 -0.00517
Au4 -0.01735 0.00086 -0.00517

Ta1 moved by -0.01426 0.00465 0.00000; energy -85184.445565
O1 0.02019 -0.00742 0.00612
O2 0.04217 -0.00177 -0.01402
O3 -0.07382 0.08073 -0.05029
O4 -0.05133 -0.03815 -0.02148
O5 -0.04986 -0.00373 0.00632
O6 0.04825 0.00458 0.01259
O7 -0.02190 0.00475 -0.00083
O8 -0.02432 -0.01968 0.00946
O9 0.01803 0.00644 0.00378
O10 0.01653 0.00088 0.02106
O11 -0.27812 0.01085 0.16341
O12 -0.00072 -0.00281 0.00005
V1 0.06740 0.03473 -0.00368
V2 -0.10248 -0.00516 -0.00823
Ta1 0.57392 -0.12320 -0.05674
Ta2 -0.06077 0.06206 -0.06132
Au1 -0.06249 -0.00244 0.01406
Au2 -0.01326 0.00039 -0.00287
Au3 -0.02951 0.00327 -0.00993
Au4 -0.01791 -0.00433 -0.00747

Ta1 moved by 0.01426 -0.00465 0.00000; energy -85184.445515
O1 -0.01987 0.00711 -0.00623
O2 -0.04243 0.00166 0.01666
O3 0.07024 -0.07232 0.04463
O4 0.05225 0.03785 0.02097
O5 0.05310 0.00363 -0.00721
O6 -0.05345 -0.00437 -0.00965
O7 0.02111 -0.00462 0.00037
O8 0.02513 0.01771 -0.00806
O9 -0.01782 -0.00608 -0.00401
O10 -0.01575 -0.00084 -0.01934
O11 0.29895 -0.00926 -0.18282
O12 -0.00003 0.00287 -0.00209
V1 -0.06916 -0.03509 0.00595
V2 0.10322 0.00495 0.00646
Ta1 -0.58995 0.11440 0.07544
Ta2 0.06020 -0.06081 0.06250
Au1 0.06309 0.00260 -0.01387
Au2 0.01344 -0.00041 0.00288
Au3 0.02975 -0.00331 0.01001
Au4 0.01798 0.00433 0.00742

Ta1 moved by 0.00324 0.00000 -0.01465; energy -85184.446520
O1 0.00006 0.02133 0.01720
O2 0.00938 0.00000 0.00037
O3 -0.01776 0.04908 -0.05016
O4 -0.01776 -0.04908 -0.05016
O5 -0.01411 0.00000 0.00735
O6 -0.02947 0.00000 -0.04182
O7 -0.00509 -0.01103 -0.02578
O8 -0.00508 0.01103 -0.02578
O9 0.00006 -0.02133 0.01720
O10 -0.00306 0.00000 -0.01592
O11 0.21256 0.00000 -0.16761
O12 0.00036 0.00000 0.01904
V1 0.02531 0.00000 -0.04437
V2 0.08190 0.00000 -0.00816
Ta1 -0.20601 0.00000 0.42713
Ta2 -0.04998 0.00000 -0.05473
Au1 0.03525 0.00000 -0.00628
Au2 0.00397 0.00000 0.00213
Au3 -0.01026 -0.00196 0.00017
Au4 -0.01026 0.00196 0.00017

Ta1 moved by -0.00324 0.00000 0.01465; energy -85184.446536
O1 0.00047 -0.02221 -0.01777
O2 -0.00931 0.00000 0.00219
O3 0.01647 -0.04666 0.04933
O4 0.01647 0.04666 0.04933
O5 0.01761 0.00000 -0.00829
O6 0.02429 0.00000 0.04644
O7 0.00521 0.01186 0.02617
O8 0.00521 -0.01186 0.02617
O9 0.00047 0.02221 -0.01777
O10 0.00386 0.00000 0.01845
O11 -0.19417 0.00000 0.15646
O12 -0.00112 0.00000 -0.02138
V1 -0.02726 0.00000 0.04693
V2 -0.08314 0.00000 0.00583
Ta1 0.19375 0.00000 -0.42326
Ta2 0.04975 0.00000 0.05730
Au1 -0.03552 0.00000 0.00642
Au2 -0.00391 0.00000 -0.00212
Au3 0.01043 0.00195 -0.00022
Au4 0.01043 -0.00195 -0.00022

Au1 moved by -0.01426 0.00465 0.00000; energy -85184.446588
O1 -0.00334 -0.00370 -0.00269
O2 -0.18014 0.00863 -0.02100
O3 0.01252 -0.01479 0.00697
O4 0.01471 0.01671 0.00741
O5 0.01413 0.00033 -0.00492
O6 0.01063 0.00034 -0.00407
O7 -0.00383 -0.00328 -0.00249
O8 -0.00193 0.00384 -0.00239
O9 -0.00151 0.00423 -0.00258
O10 -0.00403 0.00096 0.00266
O11 -0.19782 0.00775 -0.02415
O12 -0.00477 0.00098 0.00040
V1 -0.00903 0.00100 -0.00396
V2 -0.00725 0.00098 -0.00631
Ta1 -0.06247 -0.00255 0.01990
Ta2 -0.06312 -0.00249 0.02126
Au1 0.46051 -0.04073 0.00040
Au2 0.01177 0.01981 0.00018
Au3 0.00747 0.00095 0.00762
Au4 0.00752 0.00105 0.00777

Au1 moved by 0.00324 0.00000 -0.01465; energy -85184.449106
O1 0.00133 0.00090 -0.00102
O2 0.02585 0.00000 -0.01376
O3 -0.00472 0.00566 -0.00120
O4 -0.00472 -0.00566 -0.00120
O5 0.00015 0.00000 -0.00080
O6 -0.00339 0.00000 0.00010
O7 0.00079 0.00131 -0.00083
O8 0.00080 -0.00132 -0.00083
O9 0.00133 -0.00090 -0.00102
O10 0.00107 0.00000 0.00078
O11 0.02521 0.00000 -0.01682
O12 0.00051 0.00000 -0.00138
V1 -0.00222 0.00000 -0.00064
V2 -0.00050 0.00000 -0.00313
Ta1 0.02933 0.00000 -0.00866
Ta2 0.02786 0.00000 -0.00704
Au1 -0.10401 0.00000 0.09431
Au2 -0.00331 0.00000 0.01005
Au3 0.00432 -0.00066 -0.02346
Au4 0.00432 0.00066 -0.02346

Au2 moved by -0.01426 0.00465 0.00000; energy -85184.447384
O1 -0.00194 0.00231 0.00052
O2 -0.00118 0.00055 -0.00061
O3 0.00441 -0.00066 0.00087
O4 0.00420 0.00086 0.00111
O5 0.00718 -0.00023 -0.00022
O6 0.00417 -0.00025 0.00053
O7 -0.00219 0.00245 0.00059
O8 -0.00481 -0.00222 -0.00006
O9 -0.00451 -0.00215 -0.00008
O10 -0.15689 0.00447 -0.01056
O11 -0.00123 0.00059 -0.00310
O12 -0.17021 0.00371 -0.01775
V1 -0.01287 0.00045 -0.04288
V2 -0.01100 0.00056 -0.04538
Ta1 -0.01280 0.00040 0.00029
Ta2 -0.01390 0.00040 0.00148
Au1 0.01176 0.01981 -0.00062
Au2 0.35133 -0.03300 0.10545
Au3 0.00525 0.00098 0.00528
Au4 0.00522 0.00096 0.00514

Au2 moved by 0.00324 0.00000 -0.01465; energy -85184.449345
O1 -0.00072 -0.00157 -0.00185
O2 0.00039 0.00000 0.00087
O3 0.00022 0.00113 -0.00078
O4 0.00022 -0.00113 -0.00078
O5 0.00311 0.00000 0.00057
O6 0.00004 0.00000 0.00139
O7 -0.00118 -0.00138 -0.00178
O8 -0.00118 0.00137 -0.00178
O9 -0.00072 0.00157 -0.00185
O10 -0.01374 0.00000 -0.00781
O11 0.00050 0.00000 -0.00157
O12 -0.01459 0.00000 -0.01048
V1 -0.00546 0.00000 -0.01523
V2 -0.00391 0.00000 -0.01856
Ta1 0.00064 0.00000 0.00060
Ta2 -0.00048 0.00000 0.00195
Au1 -0.00248 0.00000 0.01023
Au2 0.02849 0.00000 0.09106
Au3 0.00542 0.00060 -0.02209
Au4 0.00542 -0.00060 -0.02209

Au3 moved by -0.01426 0.00465 0.00000; energy -85184.448281
O1 -0.08245 -0.00978 -0.02033
O2 -0.00169 0.00157 0.00222
O3 0.00753 -0.00602 0.00581
O4 0.00792 0.00626 0.00602
O5 0.01064 0.00219 -0.00162
O6 0.00677 -0.00169 -0.00083
O7 -0.00419 0.00102 -0.00003
O8 -0.09256 0.01745 -0.02346
O9 -0.00450 0.00026 -0.00009
O10 -0.00566 -0.00057 0.00041
O11 -0.00184 -0.00119 -0.00166
O12 -0.00481 0.00081 -0.00175
V1 -0.01745 -0.02826 0.01414
V2 -0.01878 0.03032 0.01140
Ta1 -0.02455 0.01749 -0.01574
Ta2 -0.02309 -0.01837 -0.01496
Au1 0.00752 0.00104 0.00594
Au2 0.00521 0.00093 0.00636
Au3 0.22538 -0.03309 0.02796
Au4 0.01060 0.01961 0.00022

Au3 moved by 0.01426 -0.00465 0.00000; energy -85184.448280
O1 0.09122 0.00992 0.02210
O2 0.00176 -0.00160 0.00023
O3 -0.00752 0.00598 -0.00579
O4 -0.00791 -0.00629 -0.00602
O5 -0.00749 -0.00217 0.00085
O6 -0.00986 0.00169 0.00160
O7 0.00377 -0.00076 0.00012
O8 0.08388 -0.01817 0.02173
O9 0.00494 -0.00004 0.00000
O10 0.00646 0.00054 0.00176
O11 0.00172 0.00118 -0.00083
O12 0.00409 -0.00082 -0.00039
V1 0.01569 0.02807 -0.01161
V2 0.02065 -0.03055 -0.01401
Ta1 0.02552 -0.01732 0.01423
Ta2 0.02201 0.01851 0.01639
Au1 -0.00747 -0.00095 -0.00578
Au2 -0.00526 -0.00101 -0.00651
Au3 -0.22562 0.03335 -0.02783
Au4 -0.01057 -0.01956 -0.00022

Au3 moved by 0.00324 0.00000 -0.01465; energy -85184.449446
O1 0.00622 -0.00255 -0.01151
O2 0.00017 -0.00028 -0.00118
O3 -0.00098 0.00026 -0.00137
O4 -0.00099 -0.00026 -0.00143
O5 0.00330 0.00081 -0.00056
O6 0.00003 -0.00080 0.00017
O7 -0.00092 -0.00042 -0.00117
O8 0.00480 0.00182 -0.01144
O9 -0.00071 0.00071 -0.00129
O10 0.00220 -0.00015 -0.00143
O11 0.00035 0.00035 -0.00378
O12 0.00163 0.00010 -0.00339
V1 0.00238 0.00179 0.00308
V2 0.00394 -0.00115 0.00112
Ta1 -0.00296 -0.00022 0.00119
Ta2 -0.00412 -0.00004 0.00221
Au1 0.00620 0.00057 -0.02304
Au2 0.00417 -0.00055 -0.02237
Au3 -0.02253 0.00000 0.06598
Au4 -0.00217 0.00001 0.01022
```

The force constants are Φ(iα, jβ) = −ΔF(jβ)/Δu(iα), with the forces at rest taken off. In the first cell the force on O1 changes by -0.15495 eV/Å along its shift, so its spring that way is 0.15495/0.015 = 10.330 eV/Å² from this one sense. The two senses are averaged, and symmetry supplies the other atoms.

An exact Φ is symmetric, and each row sums to zero over the atoms, since moving the whole crystal costs nothing. The raw one is asymmetric by 0.0011 eV/Å² in root mean square and 0.012 at most, and its sums miss zero by up to 0.00059. Both faults were taken out. That repair, weighted by the masses and applied to a mode's eigenvector, measures the mode's noise, which is taken as no less than the root-mean-square asymmetry divided by the mode's mean mass, weighted by the squared displacements. For the lowest mode its size is 6.48e-05 eV/Å²/amu, which is worth 521.47 × √6.48e-05 = 4.2 cm⁻¹. A mode whose frequency is under its own noise can't be told from zero.

Each site's own block of Φ gives the springs that hold it when all other atoms stand still, and the frequencies at which it would rattle alone:

| Site | Atoms | Principal springs (eV/Å²) | Lone frequencies (cm⁻¹) |
| --- | --- | --- | --- |
| O1 | 4 | 4.35 12.25 23.51 | 272 456 632 |
| O2 | 2 | 4.78 6.93 43.00 | 285 343 855 |
| O3 | 2 | 4.25 5.27 33.46 | 269 299 754 |
| O5 | 2 | 4.59 8.91 34.06 | 279 389 761 |
| O10 | 2 | 3.63 12.36 34.46 | 248 458 765 |
| V1 | 2 | 34.18 44.15 50.23 | 427 485 518 |
| Ta1 | 2 | 25.55 26.51 42.30 | 196 200 252 |
| Au1 | 1 | 6.45 8.76 32.29 | 94 110 211 |
| Au2 | 1 | 5.06 7.10 27.43 | 84 99 195 |
| Au3 | 2 | 4.60 7.14 16.15 | 80 99 149 |

## The modes

Dividing Φ by the square roots of the two masses gives the dynamical matrix, whose eigenvalues are the squared frequencies. Three are the crystal's rigid translations, which leaves 57 optical modes. The matrix was first split by the point group's representations, so that each mode has a label however close two frequencies lie. By symmetry the optical modes are 14Ag + 10Bg, allowed in Raman spectra alone; 13Au + 20Bu, allowed in infrared spectra alone.

For the highest mode the eigenvalue is 3.5765 eV/Å²/amu, and 521.47 × √3.5765 = 986.2 cm⁻¹. These are transverse frequencies, without the field of a long polar wave. The number of atoms that take part is the inverse of the sum of the squares of their shares of the kinetic energy.

| Mode | cm⁻¹ | THz | Symmetry | Allowed in | Atoms taking part | Kinetic energy and motion |
| --- | --- | --- | --- | --- | --- | --- |
| 1 | 56.7 | 1.70 | Bu | infrared | 5.7 | Au 65%, Ta 19% |
| 2 | 58.2 | 1.75 | Au | infrared | 4.6 | Au 91% |
| 3 | 69.6 | 2.09 | Au | infrared | 5.6 | Ta 50%, Au 42% |
| 4 | 69.9 | 2.10 | Bg | Raman | 2.1 | Au 98% |
| 5 | 73.8 | 2.21 | Bu | infrared | 2.4 | Au 96% |
| 6 | 90.0 | 2.70 | Bu | infrared | 3.7 | Au 63%, Ta 27% |
| 7 | 90.7 | 2.72 | Bg | Raman | 3.0 | Au 81% |
| 8 | 102.9 | 3.09 | Bu | infrared | 4.3 | Au 92% |
| 9 | 107.1 | 3.21 | Ag | Raman | 4.9 | Ta 61%, O 28% |
| 10 | 115.2 | 3.45 | Bu | infrared | 5.0 | Au 76% |
| 11 | 123.5 | 3.70 | Ag | Raman | 2.0 | Au 99% |
| 12 | 124.8 | 3.74 | Au | infrared | 2.2 | Au 96% |
| 13 | 131.0 | 3.93 | Au | infrared | 8.7 | O 85% |
| 14 | 149.6 | 4.49 | Bg | Raman | 11.5 | O 55%, V 25% |
| 15 | 162.4 | 4.87 | Bg | Raman | 8.6 | O 93% |
| 16 | 162.6 | 4.87 | Ag | Raman | 7.3 | V 44%, O 37%, Ta 19% |
| 17 | 178.3 | 5.35 | Bu | infrared | 8.0 | Ta 35%, Au 28%, O 21% |
| 18 | 178.5 | 5.35 | Au | infrared | 12.3 | O 60%, Ta 19%, V 18% |
| 19 | 193.1 | 5.79 | Bu | infrared | 9.6 | V 34%, O 27%, Au 22% |
| 20 | 209.6 | 6.28 | Au | infrared | 9.5 | O 94% |
| 21 | 213.4 | 6.40 | Ag | Raman | 4.1 | Ta 66%, V 21% |
| 22 | 216.9 | 6.50 | Au | infrared | 6.9 | O 96% |
| 23 | 231.4 | 6.94 | Bg | Raman | 3.8 | Ta 70%, O 26% |
| 24 | 235.3 | 7.05 | Bu | infrared | 9.6 | O 42%, V 38% |
| 25 | 238.4 | 7.15 | Ag | Raman | 6.9 | V 41%, Ta 31%, O 28% |
| 26 | 271.4 | 8.14 | Bu | infrared | 5.7 | O 77% |
| 27 | 272.2 | 8.16 | Bg | Raman | 6.1 | O 85% |
| 28 | 279.7 | 8.38 | Au | infrared | 7.8 | O 97% |
| 29 | 287.5 | 8.62 | Bu | infrared | 7.5 | O 91% |
| 30 | 287.6 | 8.62 | Bg | Raman | 5.0 | O 86% |
| 31 | 313.9 | 9.41 | Ag | Raman | 7.2 | O 86% |
| 32 | 317.2 | 9.51 | Au | infrared | 8.9 | O 77%, V 22% |
| 33 | 342.5 | 10.27 | Ag | Raman | 4.6 | O 95% |
| 34 | 349.5 | 10.48 | Au | infrared | 5.0 | O 98% |
| 35 | 353.5 | 10.60 | Bu | infrared | 5.7 | O 94% |
| 36 | 355.6 | 10.66 | Bg | Raman | 9.8 | O 77%, V 21% |
| 37 | 378.5 | 11.35 | Ag | Raman | 5.6 | O 90% |
| 38 | 391.9 | 11.75 | Bu | infrared | 4.8 | O 91% |
| 39 | 411.8 | 12.34 | Bu | infrared | 4.9 | O 84% |
| 40 | 415.3 | 12.45 | Au | infrared | 5.2 | O 96% |
| 41 | 455.7 | 13.66 | Ag | Raman | 7.1 | O 98% |
| 42 | 490.5 | 14.70 | Bg | Raman | 5.0 | O 96% |
| 43 | 493.2 | 14.79 | Bu | infrared | 6.4 | O 93% |
| 44 | 495.5 | 14.85 | Ag | Raman | 5.0 | O 92% |
| 45 | 529.1 | 15.86 | Bu | infrared | 3.6 | O 86% |
| 46 | 624.5 | 18.72 | Au | infrared | 4.3 | O 85% |
| 47 | 670.5 | 20.10 | Bg | Raman | 6.2 | O 68%, V 32%; stretches V–O |
| 48 | 683.1 | 20.48 | Au | infrared | 8.0 | O 80%, V 19%; stretches V–O |
| 49 | 695.6 | 20.85 | Bu | infrared | 7.6 | O 83%, V 16%; stretches V–O |
| 50 | 736.1 | 22.07 | Ag | Raman | 5.6 | O 82%, V 18%; stretches V–O |
| 51 | 793.9 | 23.80 | Bu | infrared | 4.8 | O 94% |
| 52 | 822.6 | 24.66 | Ag | Raman | 6.1 | O 80%, V 19%; stretches V–O |
| 53 | 826.4 | 24.77 | Bu | infrared | 6.3 | O 75%, V 25%; stretches V–O |
| 54 | 865.4 | 25.95 | Bu | infrared | 4.2 | O 86%; stretches V–O |
| 55 | 870.9 | 26.11 | Ag | Raman | 3.8 | O 84%, V 16%; stretches V–O |
| 56 | 945.3 | 28.34 | Ag | Raman | 5.2 | O 87% |
| 57 | 986.2 | 29.57 | Bu | infrared | 6.5 | O 94% |

The eigenvectors of the lowest and highest modes follow, weighted by mass and of unit length, with one partner of any degenerate set:

| Atom | 57 cm⁻¹ (Bu) | 58 cm⁻¹ (Au) | 70 cm⁻¹ (Au) | 945 cm⁻¹ (Ag) | 986 cm⁻¹ (Bu) |
| --- | --- | --- | --- | --- | --- |
| O1 | 0.006 0.006 0.023 | -0.003 -0.067 0.066 | 0.005 -0.041 -0.003 | 0.052 0.053 0.048 | 0.025 0.087 0.067 |
| O2 | -0.111 0.000 -0.022 | 0.000 0.077 0.000 | 0.000 -0.022 0.000 | 0.490 0.000 -0.180 | 0.351 0.000 -0.133 |
| O3 | -0.076 0.013 0.114 | 0.001 0.025 0.061 | -0.029 -0.117 0.026 | 0.000 0.000 0.000 | -0.228 0.360 -0.208 |
| O4 | -0.076 -0.013 0.114 | -0.001 0.025 -0.061 | 0.029 -0.117 -0.026 | 0.000 0.000 0.000 | -0.228 -0.360 -0.208 |
| O5 | 0.019 0.000 0.138 | 0.000 -0.060 0.000 | 0.000 -0.094 0.000 | -0.372 0.000 0.014 | -0.276 0.000 0.035 |
| O6 | 0.019 0.000 0.138 | 0.000 -0.060 0.000 | 0.000 -0.094 0.000 | 0.372 0.000 -0.014 | -0.276 0.000 0.035 |
| O7 | 0.006 0.006 0.023 | -0.003 -0.067 0.066 | 0.005 -0.041 -0.003 | -0.052 -0.053 -0.048 | 0.025 0.087 0.067 |
| O8 | 0.006 -0.006 0.023 | 0.003 -0.067 -0.066 | -0.005 -0.041 0.003 | -0.052 0.053 -0.048 | 0.025 -0.087 0.067 |
| O9 | 0.006 -0.006 0.023 | 0.003 -0.067 -0.066 | -0.005 -0.041 0.003 | 0.052 -0.053 0.048 | 0.025 -0.087 0.067 |
| O10 | 0.121 0.000 0.041 | 0.000 0.080 0.000 | 0.000 -0.013 0.000 | 0.045 0.000 0.084 | 0.000 0.000 0.019 |
| O11 | -0.111 0.000 -0.022 | 0.000 0.077 0.000 | 0.000 -0.022 0.000 | -0.490 0.000 0.180 | 0.351 0.000 -0.133 |
| O12 | 0.121 0.000 0.041 | 0.000 0.080 0.000 | 0.000 -0.013 0.000 | -0.045 0.000 -0.084 | 0.000 0.000 0.019 |
| V1 | 0.047 0.000 0.109 | 0.000 -0.060 0.000 | 0.000 -0.111 0.000 | 0.212 0.000 0.078 | 0.156 0.000 -0.028 |
| V2 | 0.047 0.000 0.109 | 0.000 -0.060 0.000 | 0.000 -0.111 0.000 | -0.212 0.000 -0.078 | 0.156 0.000 -0.028 |
| Ta1 | -0.174 0.000 0.253 | 0.000 -0.064 0.000 | 0.000 -0.499 0.000 | 0.111 0.000 -0.030 | -0.010 0.000 0.065 |
| Ta2 | -0.174 0.000 0.253 | 0.000 -0.064 0.000 | 0.000 -0.499 0.000 | -0.111 0.000 0.030 | -0.010 0.000 0.065 |
| Au1 | -0.408 0.000 -0.265 | 0.000 0.500 0.000 | 0.000 0.223 0.000 | 0.000 0.000 0.000 | -0.057 0.000 -0.002 |
| Au2 | 0.547 0.000 -0.096 | 0.000 0.543 0.000 | 0.000 0.246 0.000 | 0.000 0.000 0.000 | -0.003 0.000 -0.001 |
| Au3 | 0.083 0.000 -0.209 | 0.000 -0.426 0.000 | 0.000 0.394 0.000 | 0.000 0.000 0.000 | -0.011 0.000 -0.003 |
| Au4 | 0.083 0.000 -0.209 | 0.000 -0.426 0.000 | 0.000 0.394 0.000 | 0.000 0.000 0.000 | -0.011 0.000 -0.003 |

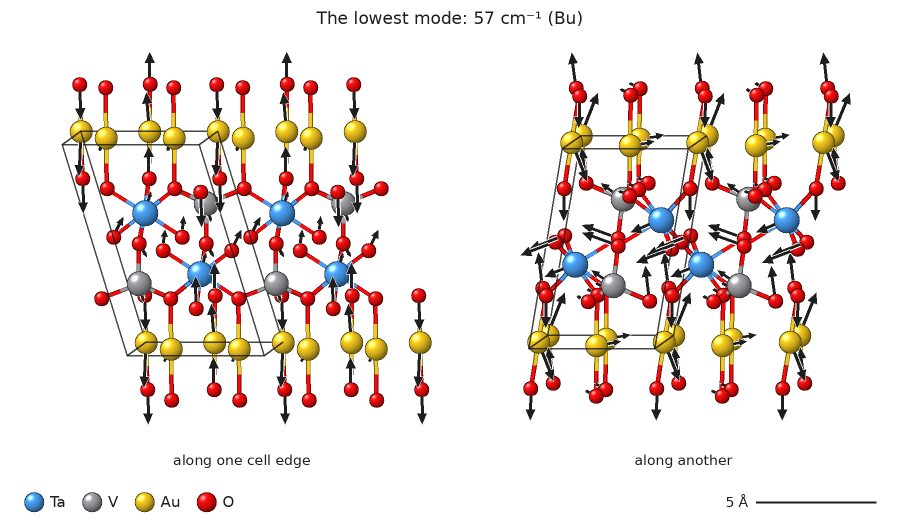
The lowest mode of polymorph F2 of TaVAu2O6, at 57 cm⁻¹ (Bu). Its kinetic energy and motion: Au 65%, Ta 19%. The arrows give the atoms' displacements, much enlarged and seen along two edges of the cell. Those under 15% of the largest are left out.

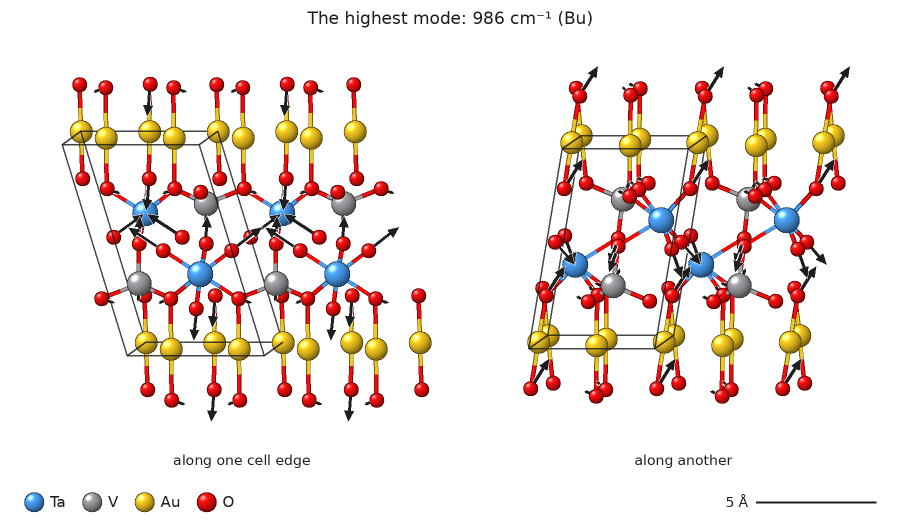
The highest mode of polymorph F2 of TaVAu2O6, at 986 cm⁻¹ (Bu). Its kinetic energy and motion: O 94%. The arrows give the atoms' displacements, much enlarged and seen along two edges of the cell. Those under 15% of the largest are left out.

## Convergence and error bars

To test the settings, a mode was frozen in, by 0.03 Å for the atom that moves most, in both senses. The table has its normal coordinate Q in Å √amu, and the returned forces projected on it, in eV/(Å √amu). The frequency is 521.47 times the root of (F₋ − F₊)/2Q.

| Mode | k-mesh | Cutoff (eV) | Q | F₊ | F₋ | cm⁻¹ |
| --- | --- | --- | --- | --- | --- | --- |
| 179 cm⁻¹ (Au) | 6×5×4 | 500 | 0.33783 | -0.039721 | 0.039721 | 178.81 |
| 179 cm⁻¹ (Au) | 9×8×5 | 500 | 0.33783 | -0.039718 | 0.039718 | 178.80 |
| 179 cm⁻¹ (Au) | 6×5×4 | 650 | 0.33783 | -0.039730 | 0.039730 | 178.83 |
| 986 cm⁻¹ (Bu) | 6×5×4 | 500 | 0.25318 | -0.907151 | 0.907151 | 987.08 |
| 986 cm⁻¹ (Bu) | 9×8×5 | 500 | 0.25318 | -0.907171 | 0.907171 | 987.09 |
| 986 cm⁻¹ (Bu) | 6×5×4 | 650 | 0.25318 | -0.906862 | 0.906862 | 986.92 |

So the mode at 179 cm⁻¹ (Au) moves by 0.01 for the finer mesh, 0.02 for the higher cutoff, 0.28 for freezing the mode in place of single atoms and 0.19 for the noise in the force constants, which add in quadrature to ±0.4 cm⁻¹.

So the mode at 986 cm⁻¹ (Bu) moves by 0.01 for the finer mesh, 0.16 for the higher cutoff, 0.89 for freezing the mode in place of single atoms and 0.04 for the noise in the force constants, which add in quadrature to ±1.0 cm⁻¹.

The error bars are numerical, and rounded up. They leave out the functional's own error, which is usually the larger, and all effects of temperature.

## Against the learned potential

The search for structures calculated the same modes in its learned interatomic potential, which is neither PET-MAD nor PET-OMat, and returned the frequencies in the last column.

| Place | DFT (cm⁻¹) | Potential (cm⁻¹) |
| --- | --- | --- |
| 1 | 57 | 56 |
| 2 | 58 | 60 |
| 3 | 70 | 71 |
| 4 | 70 | 72 |
| 5 | 74 | 75 |
| 6 | 90 | 89 |
| 7 | 91 | 93 |
| 8 | 103 | 103 |
| 9 | 107 | 104 |
| 10 | 115 | 115 |
| 11 | 124 | 123 |
| 12 | 125 | 125 |
| 13 | 131 | 136 |
| 14 | 150 | 149 |
| 15 | 162 | 161 |
| 16 | 163 | 165 |
| 17 | 178 | 176 |
| 18 | 179 | 176 |
| 19 | 193 | 191 |
| 20 | 210 | 206 |
| 21 | 213 | 214 |
| 22 | 217 | 220 |
| 23 | 231 | 231 |
| 24 | 235 | 239 |
| 25 | 238 | 240 |
| 26 | 271 | 268 |
| 27 | 272 | 271 |
| 28 | 280 | 275 |
| 29 | 287 | 285 |
| 30 | 288 | 287 |
| 31 | 314 | 313 |
| 32 | 317 | 318 |
| 33 | 342 | 344 |
| 34 | 350 | 346 |
| 35 | 353 | 353 |
| 36 | 356 | 354 |
| 37 | 378 | 372 |
| 38 | 392 | 388 |
| 39 | 412 | 415 |
| 40 | 415 | 439 |
| 41 | 456 | 468 |
| 42 | 490 | 504 |
| 43 | 493 | 513 |
| 44 | 495 | 514 |
| 45 | 529 | 532 |
| 46 | 625 | 609 |
| 47 | 670 | 661 |
| 48 | 683 | 669 |
| 49 | 696 | 692 |
| 50 | 736 | 734 |
| 51 | 794 | 804 |
| 52 | 823 | 839 |
| 53 | 826 | 841 |
| 54 | 865 | 869 |
| 55 | 871 | 872 |
| 56 | 945 | 963 |
| 57 | 986 | 997 |

Paired in order of frequency, the learned potential's 57 optical modes differ from DFT's by 8 cm⁻¹ in root mean square, and by 23 at most. Above 100 cm⁻¹ the potential is 0.1% lower at the median. Its lowest is 56 cm⁻¹ and its highest 997. Each method is on its own relaxed cell.

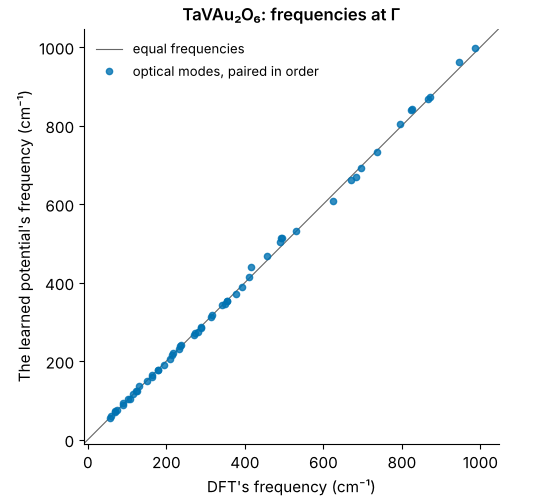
The optical frequencies at Γ of polymorph F2 of TaVAu2O6, in the learned potential against DFT, paired in order of frequency and not by symmetry. An imaginary frequency is drawn as negative.

```
Our DFT code, r²SCAN+rVV10, a relaxation of the cell and the atoms: 20 atoms (C2/m at rest), 6×5×4 k-points, 500 eV, 6 s on one NVIDIA H100 GPU
Our DFT code, r²SCAN+rVV10, the forces and stress at rest: 20 atoms (C2/m at rest), 6×5×4 k-points, 500 eV, 3 s on one NVIDIA H100 GPU
Our DFT code, r²SCAN+rVV10, the forces of a displaced cell: 20 atoms (C2/m at rest), 6×5×4 k-points, 500 eV, 4 s (median of 36 runs) on one NVIDIA H100 GPU
Our DFT code, r²SCAN+rVV10, the forces of a frozen mode: 20 atoms (C2/m at rest), 6×5×4 k-points, 500 eV, 4 s (median of 4 runs) on one NVIDIA H100 GPU
Our DFT code, r²SCAN+rVV10, the forces of a frozen mode: 20 atoms (C2/m at rest), 9×8×5 k-points, 500 eV, 5 s (median of 4 runs) on one NVIDIA H100 GPU
Our DFT code, r²SCAN+rVV10, the forces of a frozen mode: 20 atoms (C2/m at rest), 6×5×4 k-points, 650 eV, 4 s (median of 4 runs) on one NVIDIA H100 GPU
```

## Limits

Only Γ was calculated, so these modes say nothing of distortions that enlarge the cell. They are harmonic, at 0 K.
